# Isotope shifts of the vibrations: Cr2SnCl10, polymorph S2

The nominal charges in Cr2SnCl10 are Cr +3, Sn +4 and Cl -1.

The modes are from r²SCAN+rVV10 with a Hubbard U of 3.54 eV on Cr, in our DFT code. The log of the vibrations tells of the spins and the U.

Changing an isotope changes the masses and leaves the force constants alone, so the shifts show which atoms each line belongs to. The dynamical matrix was built again from the force constants that were calculated for the vibrations at Γ, with each of the elements below in turn given another mass, and modes were paired by the overlap of their eigenvectors. A star marks a pair whose squared overlap is under 0.7, where the new mass mixes neighbouring modes and the shift means little. The masses are physical constants.

| Element | Usual mass (amu) | Substituted mass (amu) |
| --- | --- | --- |
| Cl | 35.450 | 36.966 |
| Cr | 51.996 | 53.939 |
| Sn | 118.710 | 123.905 |

| cm⁻¹ | Symmetry | Cl's share (%), and shift with ³⁷Cl (cm⁻¹) | Cr's share (%), and shift with ⁵⁴Cr (cm⁻¹) | Sn's share (%), and shift with ¹²⁴Sn (cm⁻¹) |
| --- | --- | --- | --- | --- |
| 12.8 | Bu | 78, -0.21 | 5, -0.01 | 17, -0.05 |
| 18.8 | Au | 79, -0.32 | 4, -0.02 | 16, -0.07 |
| 19.6 | Au | 73, -0.29 | 10, -0.04 | 18, -0.07 |
| 21.4 | Bg | 83, -0.37 | 0, 0.00 | 17, -0.08 |
| 22.2 | Bu | 69, -0.32 | 10, -0.04 | 21, -0.10 |
| 22.2 | Ag | 56, -0.26 | 0, 0.00 | 44, -0.21 |
| 23.0 | Bg | 68, -0.33 | 0, 0.00 | 32, -0.16 |
| 28.0 | Ag | 59, -0.35 | 0, 0.00 | 41, -0.25 |
| 28.3 | Au | 63, -0.37 | 1, 0.00 | 36, -0.22 |
| 31.6 | Au | 77, -0.51 | 0, 0.00 | 23, -0.16 |
| 33.3 | Bu | 71, -0.49 | 0, 0.00 | 29, -0.21 |
| 35.0 | Ag | 98, -0.71 | 0, 0.00 | 2, -0.01 |
| 35.3 | Bg | 66, -0.49 | 3, -0.02 | 31, -0.24 |
| 37.9 | Bg | 60, -0.48 | 2, -0.02 | 37, -0.31 |
| 39.4 | Ag | 65, -0.55 | 0, 0.00 | 35, -0.30 |
| 42.8 | Au | 80, -0.71 | 0, 0.00 | 20, -0.19 |
| 43.2 | Ag | 88, -0.79 | 0, 0.00 | 11, -0.10 |
| 43.8 | Bu | 85, -0.78 | 4, -0.03 | 11, -0.11 |
| 44.8 | Bu | 97, -0.89 | 0, 0.00 | 3, -0.03 |
| 45.1 | Bg | 90, -0.84 | 2, -0.02 | 9, -0.08 |
| 46.9 | Au | 90, -0.87 | 0, 0.00 | 10, -0.10 |
| 47.5 | Ag | 82, -0.81 | 0, 0.00 | 18, -0.18 |
| 49.5 | Bg | 79, -0.81 | 6, -0.06 | 15, -0.16 |
| 53.5 | Bu | 69, -0.77 | 11, -0.10 | 20, -0.23 |
| 54.3 | Bg | 81, -0.92 | 14, -0.14 | 5, -0.05 |
| 58.3 | Bg | 77, -0.94 | 20, -0.22 | 2, -0.03 |
| 60.0 | Au | 75, -0.94 | 24, -0.27 | 1, -0.01 |
| 73.5 | Bu | 80, -1.24 | 19, -0.27 | 0, 0.00 |
| 74.0 | Bg | 61, -0.95 | 38, -0.52 | 0, -0.01 |
| 78.2 | Bu | 81, -1.33 | 18, -0.26 | 1, -0.01 |
| 78.3 | Ag | 74, -1.21 | 26, -0.38 | 0, -0.01 |
| 93.4 | Bu | 76, -1.55 | 24, -0.45 | 0, 0.00 |
| 94.8 | Bu | 90, -1.71 | 9, -0.13 | 1, -0.01 |
| 95.3 | Bg | 99, -1.95 | 0, -0.01 | 1, -0.02 |
| 95.3 | Ag | 87, -1.79 | 12, -0.27 | 0, 0.00 |
| 96.5 | Ag | 82, -1.59 | 17, -0.25 | 1, -0.03 |
| 97.7 | Au | 91, -1.87 | 9, -0.18 | 0, 0.00 |
| 99.4 | Bu | 98, -2.01 | 0, -0.01 | 2, -0.05 |
| 99.8 | Bg | 78, -1.63 | 22, -0.42 | 0, 0.00 |
| 99.9 | Au | 87, -1.79 | 13, -0.23 | 0, -0.01 |
| 100.4 | Bg | 99, -2.06 | 0, 0.00 | 0, -0.01 |
| 102.0 | Au | 98, -2.06 | 1, -0.02 | 1, -0.02 |
| 102.2 | Ag | 98, -2.07 | 1, -0.01 | 2, -0.04 |
| 110.6 | Ag | 79, -1.84 | 0, -0.01 | 21, -0.52 |
| 111.9 | Au | 79, -1.85 | 2, -0.05 | 19, -0.46 |
| 112.1 | Bg | 93, -2.15 | 7, -0.14 | 0, -0.01 |
| 112.9 | Ag | 94, -2.16 | 0, -0.01 | 6, -0.12 |
| 114.2 | Bg | 100, -2.36 | 0, -0.01 | 0, 0.00 |
| 114.9 | Bu | 75, -1.79 | 0, 0.00 | 25, -0.61 |
| 115.2 | Au | 81, -1.96 | 4, -0.08 | 15, -0.42 |
| 115.9 | Au | 80, -1.88 | 1, -0.02 | 19, -0.40 |
| 116.1 | Ag | 97, -2.33 | 1, -0.03 | 2, -0.04 |
| 120.0 | Bg | 76, -1.90 | 1, -0.01 | 23, -0.59 |
| 120.2 | Ag | 79, -1.97 | 0, -0.01 | 20, -0.51 |
| 120.6 | Au | 78, -1.95 | 0, 0.00 | 22, -0.55 |
| 121.1 | Bu | 76, -1.90 | 0, 0.00 | 24, -0.62 |
| 124.9 | Bu | 92, -2.39 | 4, -0.09 | 4, -0.14 |
| 125.9 | Ag | 82, -2.14 | 0, 0.00 | 18, -0.47 |
| 125.9 | Bg | 77, -2.01 | 0, 0.00 | 23, -0.61 |
| 127.2 | Bg | 80, -2.10 | 0, 0.00 | 20, -0.55 |
| 127.7 | Bu | 82, -2.15 | 1, -0.03 | 17, -0.45 |
| 135.4 | Bu | 95, -2.68 | 5, -0.12 | 0, 0.00 |
| 135.4 | Ag | 81, -2.31 | 19, -0.48 | 0, 0.00 |
| 137.2 | Ag | 85, -2.42 | 15, -0.36 | 0, 0.00 |
| 138.9 | Au | 84, -2.46 | 16, -0.44 | 0, 0.00 |
| 139.6 | Bu | 87, -2.55 | 12, -0.34 | 0, -0.01 |
| 141.3 | Bu | 72, -2.11 | 28, -0.71 | 0, -0.01 |
| 142.3 | Bu | 65, -1.95 | 34, -0.91 | 0, 0.00 |
| 142.5 | Bg | 98, -2.90 | 2, -0.05 | 0, 0.00 |
| 143.2 | Au | 91, -2.71 | 9, -0.26 | 0, 0.00 |
| 143.6 | Ag | 66, -1.98 | 34, -0.89 | 0, -0.01 |
| 145.4 | Au | 89, -2.68 | 11, -0.29 | 0, 0.00 |
| 146.6 | Bg | 83, -2.55 | 17, -0.46 | 0, 0.00 |
| 150.4 | Au | 75, -2.31 | 25, -0.67 | 0, 0.00 |
| 161.2 | Bg | 50, -1.61 | 50, -1.55 | 0, 0.00 |
| 161.4 | Bg | 76, -2.64 | 24, -0.66 | 0, 0.00 |
| 162.5 | Ag | 100, -3.36 | 0, -0.01 | 0, 0.00 |
| 167.9 | Bu | 92, -3.20 | 8, -0.26 | 0, 0.00 |
| 169.0 | Au | 92, -3.24 | 8, -0.24 | 0, 0.00 |
| 179.1 | Bg | 86, -3.20 | 14, -0.46 | 0, 0.00 |
| 179.3 | Au | 85, -3.16 | 15, -0.50 | 0, 0.00 |
| 184.7 | Ag | 88, -3.36 | 12, -0.42 | 0, 0.00 |
| 194.4 | Ag | 71, -2.87 | 29, -1.06 | 0, 0.00 |
| 195.2 | Bu | 71, -2.91 | 29, -1.04 | 0, 0.00 |
| 195.4 | Au | 71, -2.90 | 29, -1.05 | 0, 0.00 |
| 197.4 | Bg | 71, -2.93 | 29, -1.06 | 0, 0.00 |
| 207.7 | Bg | 61, -2.68 | 39, -1.52 | 0, 0.00 |
| 207.9 | Ag | 61, -2.68 | 39, -1.53 | 0, 0.00 |
| 210.2 | Bu | 68, -3.01 | 32, -1.25 | 0, 0.00 |
| 239.3 | Bu | 100, -4.94 | 0, -0.02 | 0, 0.00 |
| 239.7 | Ag | 100, -4.95 | 0, -0.01 | 0, 0.00 |
| 242.5 | Bg | 98, -4.91 | 2, -0.10 | 0, 0.00 |
| 242.7 | Au | 99, -5.00 | 1, -0.03 | 0, 0.00 |
| 243.3 | Ag | 98, -4.94 | 2, -0.09 | 0, 0.00 |
| 247.9 | Bg | 99, -5.10 | 1, -0.04 | 0, 0.00 |
| 251.3 | Au | 99, -5.17 | 1, -0.03 | 0, 0.00 |
| 252.5 | Bg | 99, -5.20 | 1, -0.02 | 0, 0.00 |
| 254.0 | Ag | 99, -5.21 | 1, -0.05 | 0, 0.00 |
| 255.1 | Bu | 99, -5.25 | 1, -0.04 | 0, 0.00 |
| 255.1 | Au | 100, -5.27 | 0, -0.02 | 0, 0.00 |
| 255.7 | Bu | 99, -5.27 | 1, -0.03 | 0, 0.00 |
| 260.2 | Ag | 100, -5.36 | 0, -0.02 | 0, 0.00 |
| 260.4 | Bu | 97, -5.24 | 3, -0.14 | 0, 0.00 |
| 266.2 | Bg | 98, -5.40 | 2, -0.11 | 0, 0.00 |
| 266.5 | Au | 98, -5.43 | 2, -0.08 | 0, 0.00 |
| 286.6 | Au | 100, -5.94 | 0, 0.00 | 0, 0.00 |
| 288.2 | Au | 100, -5.97 | 0, 0.00 | 0, 0.00 |
| 288.4 | Ag | 100, -5.97 | 0, 0.00 | 0, 0.00 |
| 289.9 | Bg | 100, -6.00 | 0, -0.01 | 0, 0.00 |
| 290.7 | Ag | 100, -6.00 | 0, -0.03 | 0, 0.00 |
| 292.4 | Bu | 100, -6.05 | 0, -0.01 | 0, 0.00 |
| 293.0 | Ag | 100, -6.06 | 0, -0.01 | 0, 0.00 |
| 293.2 | Au | 100, -6.07 | 0, 0.00 | 0, 0.00 |
| 303.5 | Bg | 53, -3.26 | 47, -2.59 | 0, 0.00 |
| 305.5 | Ag | 46, -2.89 | 54, -2.96 | 0, 0.00 |
| 305.8 | Bg | 46, -2.87 | 54, -2.99 | 0, 0.00 |
| 305.9 | Bu | 46, -2.89 | 54, -2.98 | 0, 0.00 |
| 321.6 | Bu | 42, -2.81 | 58, -3.35 | 0, 0.00 |
| 322.2 | Au | 41, -2.72 | 59, -3.43 | 0, 0.00 |
| 323.1 | Bu | 46, -3.03 | 54, -3.14 | 0, 0.00 |
| 324.8 | Ag | 47, -3.10 | 53, -3.12 | 0, 0.00 |
| 325.5 | Bu | 49, -3.24 | 51, -2.99 | 0, 0.00 |
| 335.2 | Bg | 45, -3.07 | 55, -3.33 | 0, -0.01 |
| 336.6 | Au | 45, -3.07 | 55, -3.36 | 0, -0.01 |
| 340.9 | Au | 44, -3.09 | 56, -3.42 | 0, -0.01 |
| 344.3 | Bg | 42, -2.97 | 58, -3.58 | 0, 0.00 |
| 345.2 | Ag | 42, -2.91 | 58, -3.62 | 0, 0.00 |
| 356.3 | Ag | 99, -7.29 | 0, -0.03 | 1, -0.09 |
| 356.6 | Au | 99, -7.33 | 0, 0.00 | 1, -0.06 |
| 356.9 | Bg | 95, -7.23 | 5, 0.04 | 1, -0.05 |
| 357.8 | Bu | 98, -7.33 | 1, 0.12 | 1, -0.04 |
| 357.8 | Bg | 43, -2.95 | 56, -4.00 | 0, -0.02 |
| 360.2 | Bu | 39, -2.84 | 61, -4.15 | 0, 0.00 |
| 361.7 | Ag | 39, -2.92 | 60, -3.92 | 0, -0.04 |
| 366.2 | Bu | 37, -2.73 | 63, -4.18 | 0, -0.03 |
| 366.6 | Bg | 40, -3.03 | 59, -3.93 | 1, -0.05 |
| 368.1 | Au | 38, -2.90 | 62, -4.11 | 0, -0.02 |
| 369.1 | Ag | 39, -3.00 | 60, -4.01 | 1, -0.09 |
| 369.4 | Bg | 37, -2.77 | 63, -4.20 | 0, -0.04 |
| 370.2 | Au | 39, -2.96 | 60, -4.04 | 1, -0.10 |
| 383.8 | Au | 73, -5.73 | 2, -0.12 | 25, -2.02 |
| 384.8 | Ag | 73, -5.76 | 2, -0.11 | 25, -2.03 |
| 386.3 | Bu | 55, -5.10* | 32, -3.05 | 13, -1.50 |
| 387.7 | Bu | 66, -4.64* | 14, -0.34 | 21, -1.29 |
| 388.8 | Ag | 74, -5.93 | 0, -0.03 | 26, -2.09 |
| 389.3 | Bg | 71, -5.72 | 1, -0.05 | 28, -2.28 |
| 390.3 | Au | 74, -5.93 | 1, -0.04 | 26, -2.11 |
| 392.5 | Bu | 71, -5.73 | 1, -0.05 | 28, -2.32 |
| 396.6 | Au | 73, -5.99 | 1, -0.07 | 26, -2.13 |
| 397.0 | Ag | 73, -5.96 | 1, -0.08 | 26, -2.16 |
| 397.7 | Bg | 73, -6.03 | 1, -0.05 | 26, -2.15 |
| 401.6 | Bg | 71, -5.86 | 2, -0.11 | 28, -2.32 |
| 405.4 | Bu | 64, -5.23 | 16, -1.02 | 20, -1.64 |

For a small change of mass, or a mode that the element dominates, and unless the mode mixes with a near one of its own symmetry, a shift is close to ω[√(1 − s(1 − m/m′)) − 1], where m and m′ are the two masses and s is the element's share of the kinetic energy. That is exact for a diatomic molecule, and for any mode to first order in the change of mass. For the mode at 358 cm⁻¹ (Bu) with ³⁷Cl that is 357.8 × [√(1 − 0.980 × 0.0410) − 1] = -7.26 cm⁻¹, against -7.33 from the whole matrix. The shifts are harmonic, and leave out the change of volume and the disorder of a mixture of isotopes.

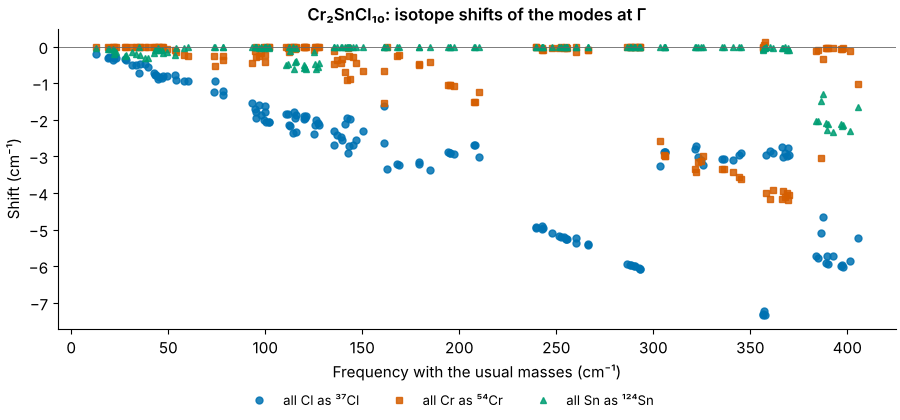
How far each real mode at Γ of polymorph S2 of Cr2SnCl10 moves when all atoms of one element are given another isotope's mass.
